# The search for the structures of VXe2Se3N

The nominal charges in VXe2Se3N are V +5, Xe +2, Se -2 and N -3. A search relaxed 42987 starts, in cells of up to 56 atoms, and found 4599 distinct states, numbered from the lowest. These energies come from a learned interatomic potential, not from DFT, and are for static structures at zero pressure. They are in meV per atom above the lowest state. A structure is given by its space group, its conventional cell in Å and degrees, and one atom of each site, with its Wyckoff position and fractional coordinates. Wave vectors and meshes refer to the primitive cell that was calculated, which isn't always the one printed. An atom's neighbours are those within 1.2 times the distance of its nearest, with each distance scaled by the two atoms' covalent radii, and any within the sum of those radii.

## The course of the search

Of the states, 370 lie within 5 meV/atom of the lowest, 438 within 10, 1375 within 25, 2514 within 50 and 3099 within 100. After the first search, 3 more lineages each began from starts of their own, and then all were merged. Before the merger the first search ended at +0.6 meV/atom, and the others at +17.7, +16.4 and +16.1. No start reached the lowest state directly: it came from changing or reordering another, so a lower state may well exist. Within 50 meV/atom of it, starts reached 2514 states, 1932 of them only once and 129 twice. By the Chao1 estimate about 14349 more in that range were missed.

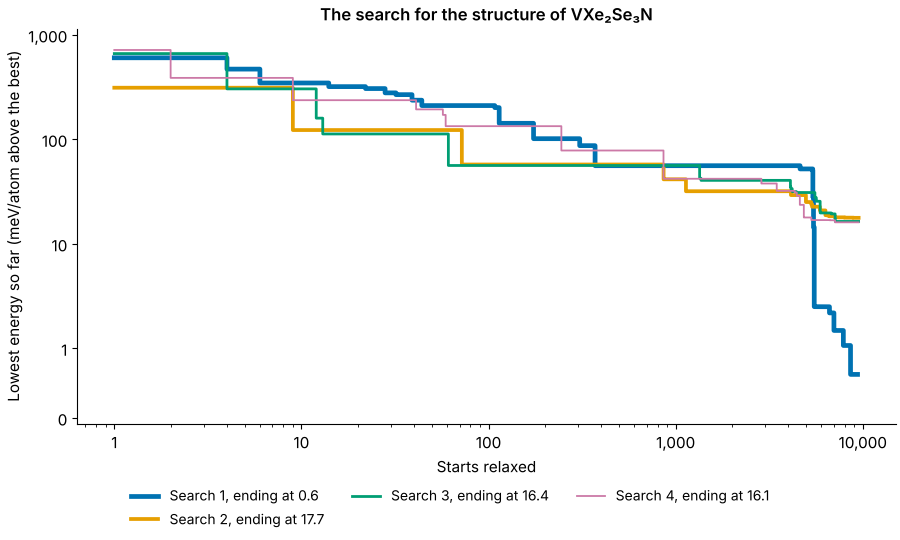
The lowest energy against the number of starts in 4 independent searches, which ended at 0.6, 17.7, 16.4 and 16.1 meV/atom above the lowest state. They were then merged, and 4,950 more starts, not shown, lowered it by 0.6 meV/atom. The energy axis is linear up to 1 meV/atom and logarithmic above.

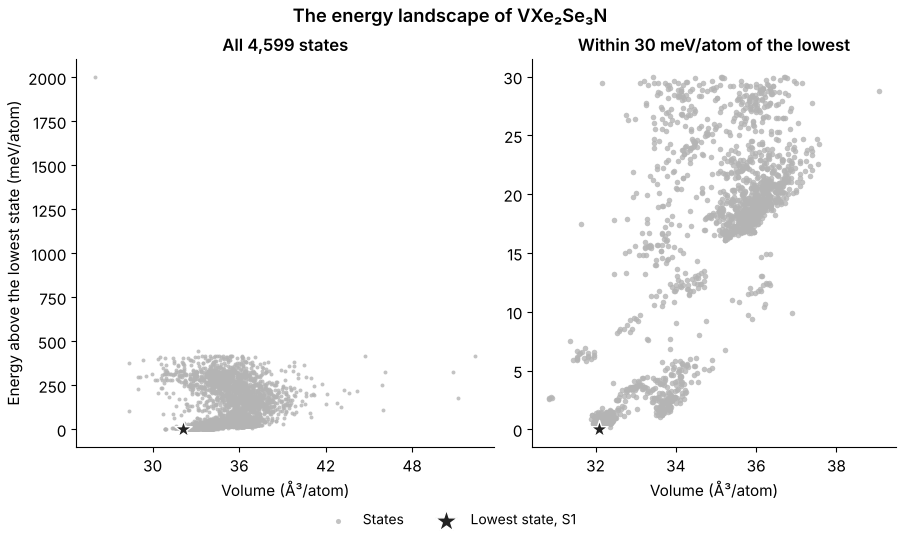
The energy and volume of the 4,599 states that the search relaxed fully, of which 1,621 lie within 30 meV/atom of the lowest. The lowest, S1, has space group P1 and 32.08 Å³/atom. Only the lower starts were followed to the end, so high states are under-counted.

## The low-lying structures

S1, with 56 atoms in the cell that was calculated:
P1; a 6.844, b 11.261, c 24.145, α 97.9, β 96.1, γ 100.3
V 0.771 0.162 0.638
V 0.604 0.422 0.758
V 0.251 0.160 0.636
V 0.497 0.978 0.757
V 0.115 0.716 0.636
V 0.017 0.979 0.759
V 0.665 0.718 0.637
V 0.153 0.424 0.760
Se 0.437 0.606 0.782
Se 0.725 0.954 0.680
Se 0.946 0.039 0.568
Se 0.424 0.745 0.712
Se 0.399 0.386 0.832
Se 0.378 0.765 0.570
Se 0.933 0.571 0.802
Se 0.214 0.952 0.677
Se 0.453 0.041 0.572
Se 0.543 0.186 0.715
Se 0.891 0.374 0.825
Se 0.515 0.248 0.575
Se 0.815 0.098 0.823
Se 0.338 0.394 0.676
Se 0.335 0.568 0.593
Se 0.054 0.188 0.718
Se 0.752 0.891 0.820
Se 0.010 0.248 0.572
Se 0.321 0.102 0.827
Se 0.844 0.395 0.683
Se 0.832 0.534 0.613
Se 0.930 0.746 0.719
Se 0.257 0.892 0.823
Se 0.870 0.755 0.563
Xe 0.928 0.464 0.448
Xe 0.195 0.277 0.969
Xe 0.671 0.072 0.414
Xe 0.953 0.775 0.143
Xe 0.350 0.559 0.105
Xe 0.362 0.685 0.943
Xe 0.507 0.815 0.257
Xe 0.120 0.175 0.134
Xe 0.917 0.602 0.288
Xe 0.802 0.510 0.984
Xe 0.097 0.866 0.431
Xe 0.675 0.215 0.254
Xe 0.514 0.953 0.096
Xe 0.973 0.902 0.981
Xe 0.115 0.037 0.293
Xe 0.502 0.656 0.410
N 0.667 0.160 0.984
N 0.265 0.389 0.287
N 0.346 0.445 0.259
N 0.583 0.076 0.957
N 0.791 0.404 0.130
N 0.357 0.311 0.418
N 0.259 0.244 0.437
N 0.671 0.327 0.110
V has 7 or 8 Se at 2.41–2.66 Å; N–N contacts of 1.10 Å; Se–Se contacts of 2.28–2.47 Å.
Volume 32.08 Å³/atom. Energy 0.0 meV/atom.
By those neighbours, the V polyhedra share corners, edges and faces with one another and form chains; no two Xe share an anion. All the bonds between cations and anions together form isolated groups and chains.

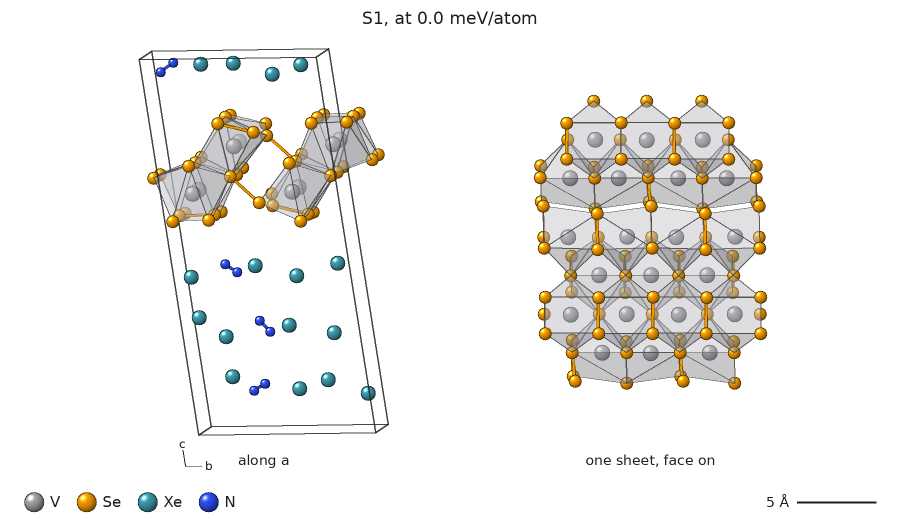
S1, at 0.0 meV/atom, seen along a (left) and as one sheet, face on (right), with its conventional cell outlined. Polyhedra are drawn round V.

S2, with 56 atoms in the cell that was calculated:
P1; a 6.844, b 11.488, c 24.058, α 97.7, β 95.3, γ 103.0
V 0.781 0.157 0.640
V 0.647 0.406 0.757
V 0.263 0.157 0.639
V 0.486 0.972 0.758
V 0.112 0.721 0.640
V 0.002 0.972 0.759
V 0.621 0.723 0.641
V 0.153 0.407 0.758
Se 0.470 0.566 0.799
Se 0.712 0.950 0.680
Se 0.953 0.036 0.571
Se 0.392 0.739 0.717
Se 0.424 0.383 0.835
Se 0.349 0.754 0.565
Se 0.966 0.562 0.802
Se 0.206 0.949 0.678
Se 0.457 0.037 0.574
Se 0.554 0.179 0.717
Se 0.917 0.373 0.833
Se 0.536 0.242 0.577
Se 0.809 0.091 0.825
Se 0.368 0.390 0.679
Se 0.300 0.567 0.597
Se 0.059 0.180 0.720
Se 0.730 0.886 0.820
Se 0.031 0.241 0.574
Se 0.313 0.094 0.827
Se 0.874 0.390 0.680
Se 0.796 0.563 0.598
Se 0.897 0.738 0.719
Se 0.234 0.888 0.824
Se 0.844 0.748 0.563
Xe 0.922 0.453 0.442
Xe 0.193 0.282 0.972
Xe 0.675 0.066 0.416
Xe 0.950 0.774 0.141
Xe 0.345 0.554 0.112
Xe 0.367 0.693 0.950
Xe 0.501 0.813 0.260
Xe 0.123 0.176 0.136
Xe 0.909 0.599 0.284
Xe 0.801 0.514 0.987
Xe 0.093 0.859 0.430
Xe 0.678 0.217 0.258
Xe 0.518 0.956 0.101
Xe 0.981 0.910 0.981
Xe 0.109 0.032 0.292
Xe 0.497 0.648 0.410
N 0.646 0.154 0.977
N 0.253 0.381 0.293
N 0.328 0.432 0.263
N 0.560 0.061 0.960
N 0.778 0.394 0.130
N 0.350 0.303 0.425
N 0.255 0.225 0.439
N 0.665 0.317 0.105
V has 7 or 8 Se at 2.49–2.65 Å; N–N contacts of 1.10 Å; Se–Se contacts of 2.28–2.35 Å.
Volume 32.35 Å³/atom. Energy +0.2 meV/atom.
By those neighbours, the V polyhedra share corners, edges and faces with one another and form chains; no two Xe share an anion. All the bonds between cations and anions together form isolated groups and chains.

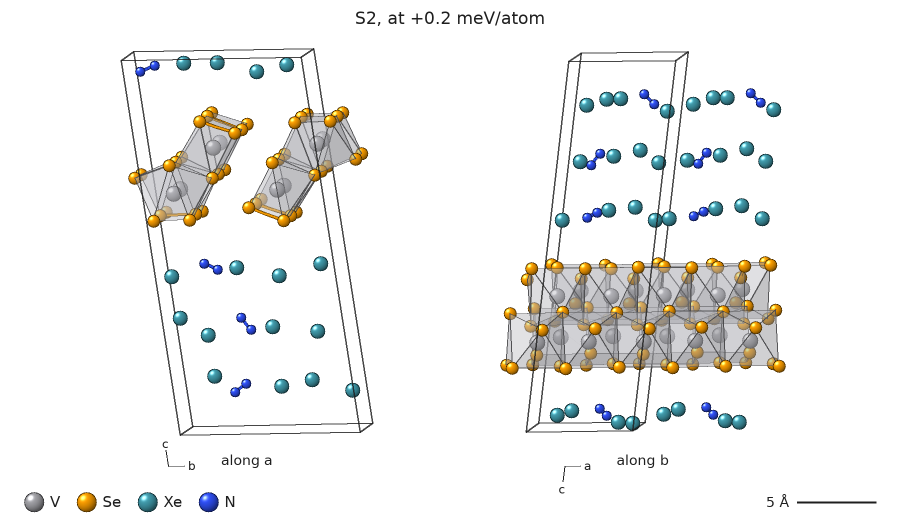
S2, at +0.2 meV/atom, seen along a (left) and along b (right), with its conventional cell outlined. Polyhedra are drawn round V.

S3, with 56 atoms in the cell that was calculated:
P1; a 6.837, b 11.257, c 24.211, α 96.8, β 95.8, γ 100.2
V 0.834 0.191 0.638
V 0.662 0.445 0.758
V 0.315 0.190 0.637
V 0.556 0.001 0.757
V 0.177 0.745 0.636
V 0.076 0.003 0.758
V 0.728 0.747 0.637
V 0.212 0.447 0.759
Se 0.494 0.629 0.781
Se 0.787 0.982 0.680
Se 0.014 0.071 0.569
Se 0.484 0.771 0.711
Se 0.454 0.405 0.831
Se 0.443 0.798 0.571
Se 0.990 0.592 0.802
Se 0.276 0.979 0.677
Se 0.519 0.074 0.573
Se 0.604 0.211 0.715
Se 0.947 0.394 0.825
Se 0.581 0.280 0.576
Se 0.871 0.118 0.823
Se 0.400 0.421 0.676
Se 0.400 0.600 0.593
Se 0.114 0.213 0.718
Se 0.809 0.912 0.819
Se 0.076 0.280 0.573
Se 0.377 0.121 0.826
Se 0.906 0.422 0.684
Se 0.896 0.564 0.614
Se 0.990 0.771 0.719
Se 0.314 0.912 0.822
Se 0.935 0.788 0.564
Xe 0.740 0.058 0.418
Xe 0.240 0.291 0.968
Xe 0.529 0.684 0.413
Xe 0.850 0.381 0.133
Xe 0.266 0.155 0.133
Xe 0.423 0.704 0.939
Xe 0.394 0.455 0.255
Xe 0.007 0.785 0.142
Xe 0.821 0.251 0.286
Xe 0.857 0.527 0.980
Xe 0.954 0.491 0.453
Xe 0.565 0.856 0.248
Xe 0.415 0.579 0.097
Xe 0.037 0.917 0.980
Xe 0.981 0.652 0.301
Xe 0.356 0.292 0.414
N 0.702 0.166 0.984
N 0.128 0.996 0.310
N 0.206 0.052 0.281
N 0.624 0.080 0.959
N 0.682 0.992 0.090
N 0.209 0.945 0.442
N 0.127 0.851 0.438
N 0.549 0.919 0.080
V has 7 or 8 Se at 2.41–2.66 Å; N–N contacts of 1.10 Å; Se–Se contacts of 2.28–2.46 Å.
Volume 32.27 Å³/atom. Energy +0.4 meV/atom.
By those neighbours, the V polyhedra share corners, edges and faces with one another and form chains; no two Xe share an anion. All the bonds between cations and anions together form isolated groups and chains.

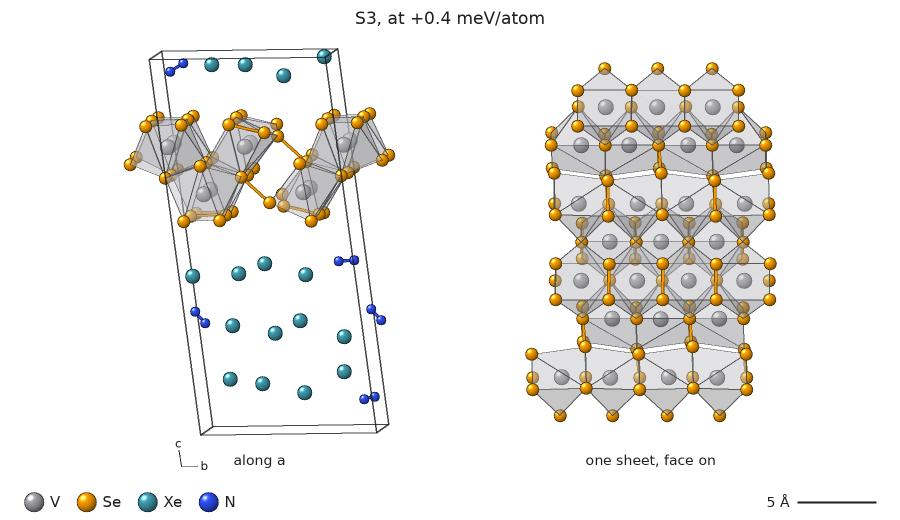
S3, at +0.4 meV/atom, seen along a (left) and as one sheet, face on (right), with its conventional cell outlined. Polyhedra are drawn round V.

S4, with 56 atoms in the cell that was calculated:
P1; a 6.873, b 11.478, c 23.708, α 96.9, β 92.7, γ 104.8
V 0.928 0.544 0.653
V 0.121 0.370 0.772
V 0.411 0.542 0.652
V 0.310 0.810 0.771
V 0.598 0.983 0.650
V 0.792 0.809 0.770
V 0.107 0.982 0.651
V 0.616 0.371 0.771
Se 0.327 0.245 0.819
Se 0.028 0.779 0.692
Se 0.693 0.621 0.586
Se 0.386 0.020 0.729
Se 0.412 0.454 0.849
Se 0.308 0.900 0.573
Se 0.825 0.244 0.817
Se 0.523 0.778 0.689
Se 0.189 0.619 0.582
Se 0.198 0.574 0.733
Se 0.910 0.452 0.849
Se 0.102 0.414 0.587
Se 0.618 0.938 0.835
Se 0.336 0.333 0.694
Se 0.393 0.109 0.603
Se 0.692 0.573 0.730
Se 0.114 0.936 0.832
Se 0.607 0.417 0.590
Se 0.530 0.734 0.840
Se 0.841 0.336 0.695
Se 0.896 0.109 0.606
Se 0.879 0.016 0.727
Se 0.029 0.732 0.836
Se 0.811 0.901 0.574
Xe 0.612 0.826 0.286
Xe 0.392 0.910 0.990
Xe 0.837 0.463 0.433
Xe 0.797 0.695 0.986
Xe 0.588 0.569 0.137
Xe 0.994 0.359 0.136
Xe 0.423 0.412 0.289
Xe 0.832 0.202 0.287
Xe 0.436 0.675 0.436
Xe 0.593 0.317 0.985
Xe 0.238 0.256 0.443
Xe 0.638 0.058 0.443
Xe 0.404 0.158 0.140
Xe 0.995 0.118 0.977
Xe 0.815 0.952 0.132
Xe 0.020 0.621 0.282
N 0.191 0.485 0.005
N 0.176 0.977 0.272
N 0.273 0.054 0.301
N 0.232 0.560 0.980
N 0.166 0.721 0.119
N 0.054 0.894 0.408
N 0.005 0.824 0.436
N 0.241 0.799 0.150
V has 7 or 8 Se at 2.49–2.66 Å; N–N contacts of 1.10 Å; Se–Se contacts of 2.28–2.33 Å.
Volume 31.94 Å³/atom. Energy +0.4 meV/atom.
By those neighbours, the V polyhedra share corners, edges and faces with one another and form chains; no two Xe share an anion. All the bonds between cations and anions together form isolated groups and chains.

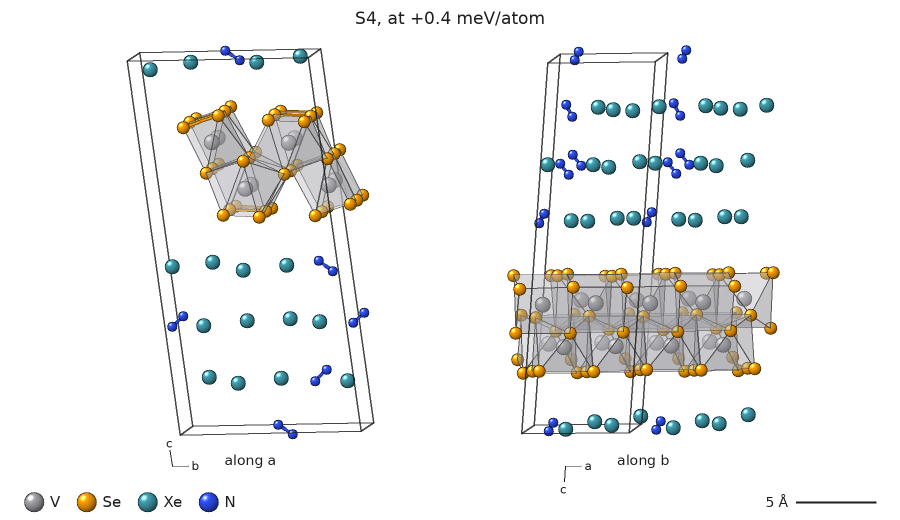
S4, at +0.4 meV/atom, seen along a (left) and along b (right), with its conventional cell outlined. Polyhedra are drawn round V.

S5, with 56 atoms in the cell that was calculated:
P1; a 6.874, b 11.493, c 24.188, α 76.3, β 88.3, γ 74.8
V 0.620 0.477 0.649
V 0.300 0.624 0.768
V 0.135 0.478 0.648
V 0.484 0.184 0.767
V 0.317 0.039 0.646
V 0.001 0.185 0.766
V 0.815 0.039 0.647
V 0.807 0.624 0.767
Se 0.001 0.740 0.814
Se 0.728 0.232 0.688
Se 0.911 0.415 0.582
Se 0.581 0.985 0.724
Se 0.084 0.525 0.845
Se 0.536 0.138 0.570
Se 0.502 0.740 0.813
Se 0.231 0.234 0.686
Se 0.413 0.417 0.579
Se 0.388 0.429 0.729
Se 0.585 0.525 0.844
Se 0.324 0.620 0.583
Se 0.298 0.042 0.831
Se 0.038 0.679 0.690
Se 0.619 0.923 0.600
Se 0.893 0.430 0.726
Se 0.797 0.045 0.829
Se 0.822 0.618 0.586
Se 0.208 0.245 0.836
Se 0.536 0.676 0.691
Se 0.117 0.924 0.600
Se 0.085 0.986 0.724
Se 0.709 0.248 0.832
Se 0.034 0.139 0.570
Xe 0.369 0.032 0.435
Xe 0.531 0.072 0.986
Xe 0.575 0.626 0.431
Xe 0.930 0.280 0.982
Xe 0.992 0.395 0.129
Xe 0.395 0.600 0.131
Xe 0.785 0.505 0.282
Xe 0.186 0.712 0.286
Xe 0.174 0.412 0.431
Xe 0.726 0.669 0.975
Xe 0.968 0.831 0.444
Xe 0.595 0.918 0.285
Xe 0.799 0.802 0.133
Xe 0.127 0.871 0.980
Xe 0.198 0.011 0.137
Xe 0.384 0.298 0.277
N 0.296 0.509 0.997
N 0.948 0.149 0.268
N 0.028 0.064 0.299
N 0.364 0.427 0.980
N 0.560 0.242 0.110
N 0.790 0.204 0.404
N 0.743 0.263 0.434
N 0.634 0.170 0.147
V has 7 or 8 Se at 2.49–2.66 Å; N–N contacts of 1.10 Å; Se–Se contacts of 2.28–2.33 Å.
Volume 31.98 Å³/atom. Energy +0.5 meV/atom.
By those neighbours, the V polyhedra share corners, edges and faces with one another and form chains; no two Xe share an anion. All the bonds between cations and anions together form isolated groups and chains.

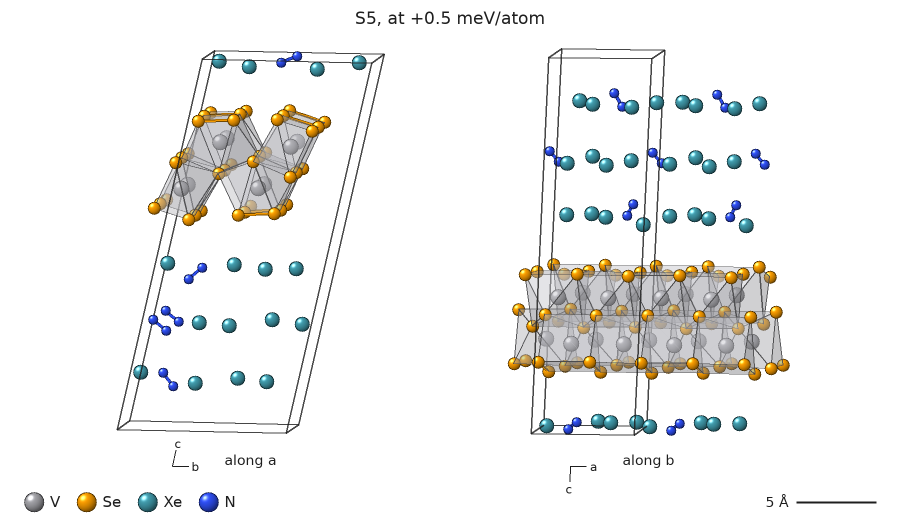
S5, at +0.5 meV/atom, seen along a (left) and along b (right), with its conventional cell outlined. Polyhedra are drawn round V.

S6, with 56 atoms in the cell that was calculated:
P1; a 6.864, b 11.493, c 24.127, α 76.5, β 88.6, γ 76.1
V 0.735 0.506 0.637
V 0.407 0.655 0.755
V 0.217 0.508 0.636
V 0.572 0.219 0.755
V 0.391 0.070 0.636
V 0.090 0.217 0.756
V 0.902 0.070 0.637
V 0.914 0.655 0.756
Se 0.116 0.771 0.802
Se 0.822 0.264 0.677
Se 0.006 0.446 0.567
Se 0.659 0.022 0.713
Se 0.189 0.556 0.832
Se 0.621 0.164 0.560
Se 0.613 0.776 0.798
Se 0.316 0.265 0.675
Se 0.508 0.442 0.570
Se 0.485 0.461 0.715
Se 0.685 0.562 0.832
Se 0.427 0.645 0.573
Se 0.799 0.282 0.822
Se 0.141 0.709 0.677
Se 0.694 0.950 0.593
Se 0.990 0.460 0.717
Se 0.880 0.080 0.818
Se 0.923 0.648 0.571
Se 0.301 0.278 0.826
Se 0.648 0.704 0.678
Se 0.191 0.952 0.590
Se 0.166 0.016 0.715
Se 0.386 0.076 0.820
Se 0.118 0.167 0.558
Xe 0.498 0.007 0.432
Xe 0.387 0.584 0.979
Xe 0.684 0.610 0.417
Xe 0.414 0.731 0.124
Xe 0.603 0.308 0.130
Xe 0.790 0.794 0.953
Xe 0.646 0.462 0.274
Xe 0.816 0.941 0.114
Xe 0.281 0.398 0.421
Xe 0.984 0.364 0.977
Xe 0.093 0.811 0.419
Xe 0.455 0.887 0.268
Xe 0.000 0.528 0.119
Xe 0.188 0.993 0.973
Xe 0.050 0.674 0.269
Xe 0.234 0.257 0.275
N 0.546 0.216 0.986
N 0.808 0.094 0.289
N 0.888 0.040 0.260
N 0.610 0.151 0.959
N 0.252 0.106 0.107
N 0.928 0.164 0.408
N 0.847 0.249 0.420
N 0.163 0.148 0.140
V has 7 or 8 Se at 2.48–2.66 Å; N–N contacts of 1.10 Å; Se–Se contacts of 2.28–2.34 Å.
Volume 32.06 Å³/atom. Energy +0.5 meV/atom.
By those neighbours, the V polyhedra share corners, edges and faces with one another and form chains; no two Xe share an anion. All the bonds between cations and anions together form isolated groups and chains.

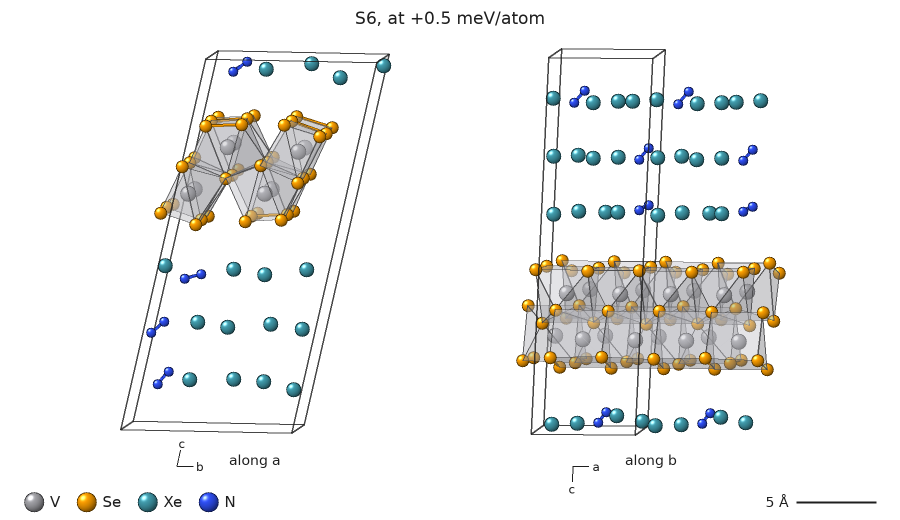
S6, at +0.5 meV/atom, seen along a (left) and along b (right), with its conventional cell outlined. Polyhedra are drawn round V.

S7, with 56 atoms in the cell that was calculated:
P1; a 6.854, b 11.503, c 23.747, α 90.5, β 95.3, γ 103.9
V 0.910 0.567 0.639
V 0.117 0.363 0.757
V 0.392 0.565 0.638
V 0.291 0.801 0.758
V 0.567 0.002 0.639
V 0.774 0.799 0.757
V 0.075 0.002 0.640
V 0.608 0.364 0.756
Se 0.328 0.226 0.802
Se 0.006 0.790 0.680
Se 0.669 0.660 0.573
Se 0.358 0.020 0.718
Se 0.407 0.427 0.833
Se 0.276 0.939 0.563
Se 0.824 0.224 0.799
Se 0.500 0.790 0.677
Se 0.166 0.657 0.569
Se 0.183 0.576 0.719
Se 0.904 0.423 0.833
Se 0.082 0.453 0.574
Se 0.601 0.912 0.823
Se 0.325 0.346 0.679
Se 0.355 0.140 0.594
Se 0.678 0.576 0.717
Se 0.096 0.910 0.821
Se 0.587 0.456 0.576
Se 0.517 0.708 0.827
Se 0.832 0.350 0.680
Se 0.860 0.142 0.598
Se 0.852 0.015 0.717
Se 0.015 0.706 0.823
Se 0.780 0.943 0.563
Xe 0.632 0.213 0.447
Xe 0.455 0.972 0.980
Xe 0.659 0.415 0.296
Xe 0.856 0.767 0.975
Xe 0.703 0.598 0.134
Xe 0.263 0.573 0.974
Xe 0.220 0.417 0.416
Xe 0.917 0.988 0.117
Xe 0.438 0.792 0.425
Xe 0.665 0.367 0.985
Xe 0.032 0.018 0.410
Xe 0.473 0.009 0.286
Xe 0.512 0.206 0.136
Xe 0.053 0.168 0.953
Xe 0.059 0.221 0.256
Xe 0.236 0.619 0.259
N 0.131 0.442 0.116
N 0.799 0.771 0.292
N 0.887 0.836 0.265
N 0.067 0.348 0.104
N 0.367 0.830 0.137
N 0.883 0.660 0.420
N 0.809 0.575 0.438
N 0.260 0.770 0.106
V has 7 or 8 Se at 2.49–2.65 Å; N–N contacts of 1.10 Å; Se–Se contacts of 2.28–2.34 Å.
Volume 32.30 Å³/atom. Energy +0.5 meV/atom.
By those neighbours, the V polyhedra share corners, edges and faces with one another and form chains; no two Xe share an anion. All the bonds between cations and anions together form isolated groups and chains.

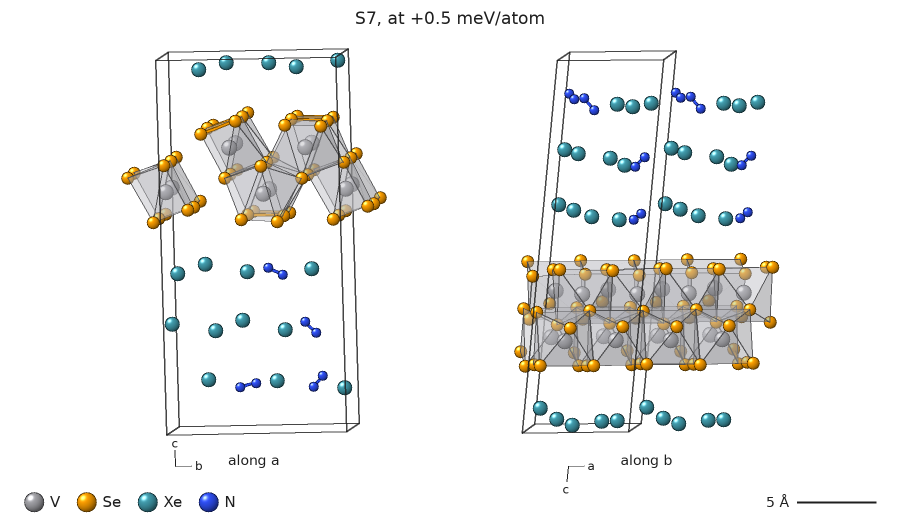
S7, at +0.5 meV/atom, seen along a (left) and along b (right), with its conventional cell outlined. Polyhedra are drawn round V.

S8, with 56 atoms in the cell that was calculated:
P1; a 6.864, b 11.489, c 23.639, α 90.0, β 83.6, γ 75.9
V 0.871 0.150 0.365
V 0.094 0.351 0.246
V 0.389 0.148 0.364
V 0.262 0.914 0.246
V 0.555 0.712 0.364
V 0.778 0.913 0.245
V 0.049 0.712 0.365
V 0.601 0.352 0.245
Se 0.311 0.491 0.203
Se 0.982 0.925 0.326
Se 0.641 0.056 0.434
Se 0.338 0.697 0.287
Se 0.394 0.292 0.169
Se 0.254 0.774 0.441
Se 0.816 0.489 0.199
Se 0.488 0.924 0.324
Se 0.143 0.056 0.430
Se 0.162 0.139 0.286
Se 0.898 0.288 0.169
Se 0.061 0.260 0.427
Se 0.010 0.005 0.175
Se 0.312 0.365 0.323
Se 0.336 0.574 0.409
Se 0.667 0.138 0.283
Se 0.093 0.800 0.181
Se 0.558 0.261 0.430
Se 0.506 0.008 0.179
Se 0.805 0.369 0.324
Se 0.836 0.574 0.410
Se 0.843 0.695 0.286
Se 0.588 0.803 0.182
Se 0.752 0.774 0.442
Xe 0.569 0.588 0.573
Xe 0.740 0.144 0.030
Xe 0.166 0.390 0.573
Xe 0.591 0.769 0.889
Xe 0.767 0.363 0.886
Xe 0.545 0.563 0.049
Xe 0.358 0.970 0.580
Xe 0.010 0.978 0.875
Xe 0.263 0.771 0.726
Xe 0.153 0.361 0.017
Xe 0.756 0.185 0.585
Xe 0.850 0.565 0.730
Xe 0.669 0.976 0.733
Xe 0.954 0.767 0.025
Xe 0.081 0.188 0.728
Xe 0.190 0.565 0.869
N 0.308 0.001 0.012
N 0.437 0.406 0.713
N 0.503 0.340 0.743
N 0.360 0.929 0.042
N 0.441 0.130 0.885
N 0.982 0.744 0.598
N 0.921 0.829 0.578
N 0.345 0.208 0.866
V has 7 or 8 Se at 2.49–2.65 Å; N–N contacts of 1.10 Å; Se–Se contacts of 2.28–2.34 Å.
Volume 32.08 Å³/atom. Energy +0.5 meV/atom.
By those neighbours, the V polyhedra share corners, edges and faces with one another and form chains; no two Xe share an anion. All the bonds between cations and anions together form isolated groups and chains.

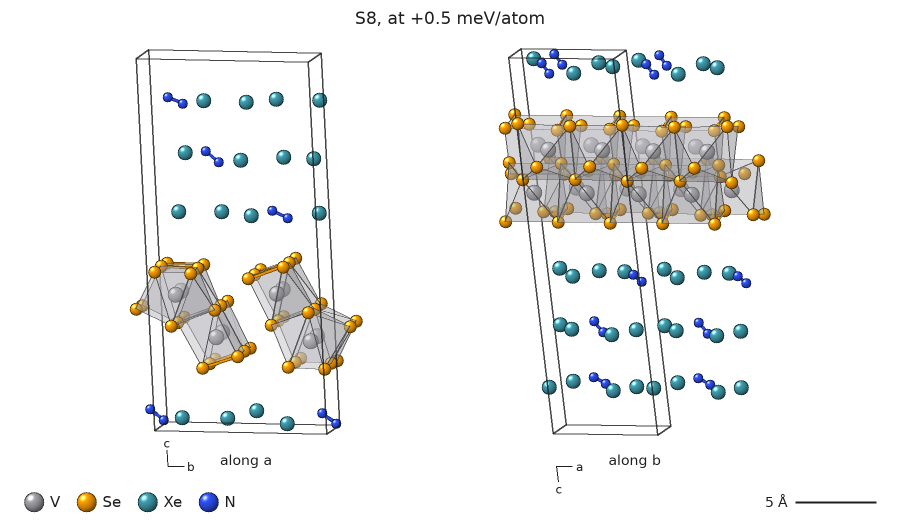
S8, at +0.5 meV/atom, seen along a (left) and along b (right), with its conventional cell outlined. Polyhedra are drawn round V.

S9, with 56 atoms in the cell that was calculated:
P1; a 6.857, b 11.510, c 23.610, α 86.7, β 85.6, γ 76.2
V 0.921 0.461 0.368
V 0.111 0.681 0.248
V 0.406 0.460 0.367
V 0.272 0.245 0.247
V 0.580 0.026 0.365
V 0.786 0.246 0.247
V 0.083 0.025 0.366
V 0.613 0.681 0.249
Se 0.320 0.826 0.205
Se 0.011 0.243 0.328
Se 0.687 0.357 0.433
Se 0.354 0.021 0.287
Se 0.396 0.633 0.172
Se 0.298 0.075 0.443
Se 0.821 0.826 0.204
Se 0.507 0.243 0.326
Se 0.188 0.358 0.437
Se 0.182 0.463 0.286
Se 0.895 0.631 0.172
Se 0.106 0.563 0.432
Se 0.586 0.146 0.184
Se 0.336 0.684 0.326
Se 0.372 0.880 0.410
Se 0.685 0.463 0.289
Se 0.087 0.143 0.182
Se 0.606 0.561 0.430
Se 0.506 0.350 0.182
Se 0.839 0.685 0.326
Se 0.873 0.880 0.408
Se 0.857 0.023 0.288
Se 0.005 0.348 0.178
Se 0.798 0.073 0.442
Xe 0.663 0.785 0.559
Xe 0.327 0.112 0.885
Xe 0.706 0.564 0.712
Xe 0.914 0.128 0.026
Xe 0.733 0.343 0.870
Xe 0.324 0.325 0.027
Xe 0.254 0.578 0.591
Xe 0.521 0.924 0.052
Xe 0.471 0.203 0.582
Xe 0.730 0.522 0.028
Xe 0.068 0.975 0.596
Xe 0.534 0.962 0.722
Xe 0.545 0.732 0.877
Xe 0.125 0.734 0.023
Xe 0.111 0.755 0.752
Xe 0.284 0.356 0.744
N 0.164 0.484 0.890
N 0.843 0.200 0.719
N 0.967 0.132 0.737
N 0.099 0.581 0.890
N 0.875 0.988 0.859
N 0.915 0.335 0.592
N 0.850 0.417 0.568
N 0.906 0.931 0.897
V has 7 or 8 Se at 2.50–2.65 Å; N–N contacts of 1.10 Å; Se–Se contacts of 2.28–2.34 Å.
Volume 32.20 Å³/atom. Energy +0.5 meV/atom.
By those neighbours, the V polyhedra share corners, edges and faces with one another and form chains; no two Xe share an anion. All the bonds between cations and anions together form isolated groups and chains.

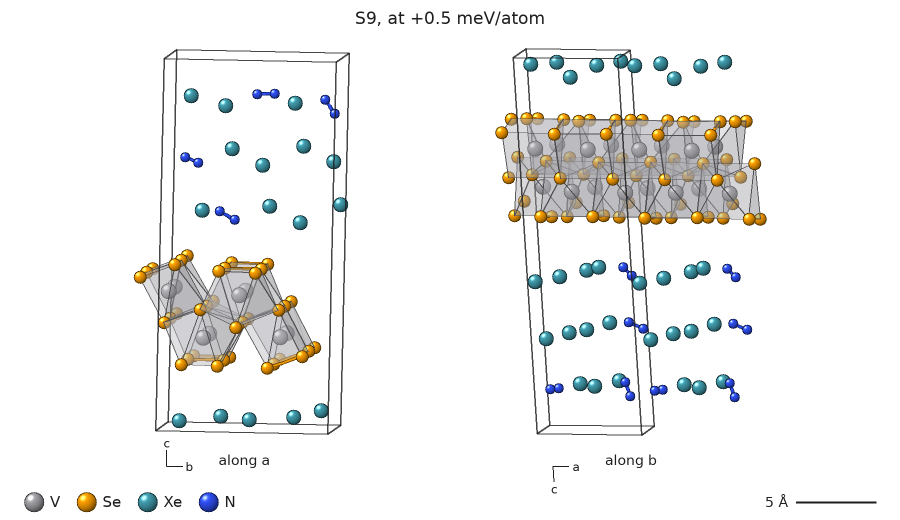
S9, at +0.5 meV/atom, seen along a (left) and along b (right), with its conventional cell outlined. Polyhedra are drawn round V.

S10, with 56 atoms in the cell that was calculated:
P1; a 6.847, b 11.485, c 24.100, α 98.6, β 94.8, γ 103.0
V 0.779 0.149 0.642
V 0.644 0.402 0.758
V 0.262 0.149 0.641
V 0.482 0.968 0.760
V 0.110 0.713 0.642
V 0.998 0.967 0.761
V 0.619 0.715 0.643
V 0.148 0.403 0.760
Se 0.465 0.563 0.800
Se 0.710 0.943 0.682
Se 0.952 0.026 0.573
Se 0.390 0.734 0.719
Se 0.418 0.382 0.837
Se 0.349 0.743 0.567
Se 0.961 0.559 0.804
Se 0.204 0.942 0.680
Se 0.457 0.027 0.576
Se 0.551 0.173 0.719
Se 0.911 0.372 0.835
Se 0.535 0.232 0.579
Se 0.804 0.088 0.827
Se 0.366 0.383 0.681
Se 0.299 0.557 0.599
Se 0.056 0.174 0.722
Se 0.725 0.883 0.822
Se 0.032 0.231 0.576
Se 0.307 0.091 0.829
Se 0.871 0.384 0.682
Se 0.796 0.554 0.599
Se 0.894 0.732 0.720
Se 0.230 0.886 0.826
Se 0.845 0.738 0.565
Xe 0.939 0.465 0.440
Xe 0.189 0.284 0.974
Xe 0.685 0.077 0.420
Xe 0.949 0.785 0.143
Xe 0.342 0.563 0.114
Xe 0.362 0.695 0.952
Xe 0.500 0.827 0.262
Xe 0.118 0.184 0.139
Xe 0.910 0.612 0.283
Xe 0.796 0.518 0.989
Xe 0.104 0.866 0.432
Xe 0.674 0.228 0.262
Xe 0.515 0.964 0.103
Xe 0.976 0.913 0.983
Xe 0.107 0.046 0.297
Xe 0.512 0.663 0.410
N 0.643 0.158 0.981
N 0.244 0.395 0.294
N 0.334 0.445 0.265
N 0.562 0.066 0.960
N 0.776 0.402 0.133
N 0.377 0.344 0.460
N 0.378 0.304 0.416
N 0.660 0.325 0.109
V has 7 or 8 Se at 2.49–2.65 Å; N–N contacts of 1.10 Å; Se–Se contacts of 2.28–2.35 Å.
Volume 32.37 Å³/atom. Energy +0.5 meV/atom.
By those neighbours, the V polyhedra share corners, edges and faces with one another and form chains; no two Xe share an anion. All the bonds between cations and anions together form isolated groups and chains.

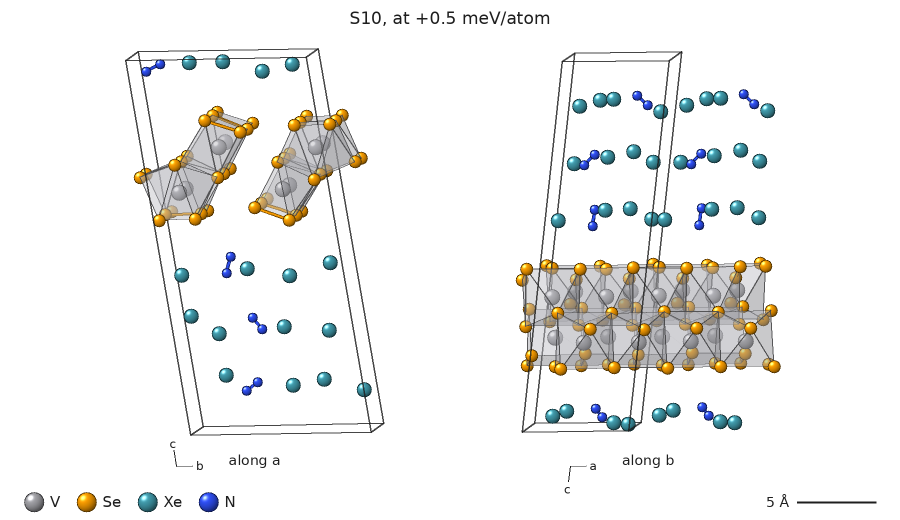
S10, at +0.5 meV/atom, seen along a (left) and along b (right), with its conventional cell outlined. Polyhedra are drawn round V.

S11, with 56 atoms in the cell that was calculated:
P1; a 6.850, b 11.499, c 24.206, α 100.3, β 94.4, γ 103.7
V 0.785 0.106 0.640
V 0.657 0.366 0.757
V 0.268 0.106 0.639
V 0.483 0.932 0.758
V 0.106 0.670 0.639
V 0.999 0.930 0.758
V 0.613 0.671 0.640
V 0.159 0.368 0.758
Se 0.480 0.530 0.799
Se 0.711 0.902 0.680
Se 0.956 0.979 0.570
Se 0.386 0.694 0.716
Se 0.429 0.350 0.835
Se 0.343 0.692 0.563
Se 0.977 0.527 0.803
Se 0.205 0.901 0.677
Se 0.461 0.979 0.574
Se 0.557 0.135 0.717
Se 0.923 0.341 0.833
Se 0.543 0.185 0.577
Se 0.809 0.056 0.824
Se 0.378 0.343 0.680
Se 0.290 0.510 0.596
Se 0.063 0.136 0.720
Se 0.724 0.851 0.820
Se 0.040 0.186 0.574
Se 0.311 0.059 0.827
Se 0.883 0.345 0.680
Se 0.788 0.509 0.594
Se 0.890 0.692 0.717
Se 0.229 0.853 0.823
Se 0.842 0.694 0.563
Xe 0.926 0.477 0.423
Xe 0.199 0.267 0.973
Xe 0.107 0.040 0.292
Xe 0.520 0.953 0.102
Xe 0.347 0.552 0.114
Xe 0.375 0.675 0.951
Xe 0.134 0.855 0.424
Xe 0.724 0.074 0.419
Xe 0.495 0.819 0.264
Xe 0.806 0.499 0.986
Xe 0.351 0.302 0.445
Xe 0.676 0.222 0.260
Xe 0.952 0.776 0.137
Xe 0.988 0.896 0.979
Xe 0.124 0.177 0.138
Xe 0.894 0.602 0.271
N 0.648 0.136 0.977
N 0.257 0.394 0.298
N 0.326 0.447 0.268
N 0.563 0.041 0.959
N 0.775 0.386 0.125
N 0.516 0.646 0.398
N 0.579 0.725 0.432
N 0.655 0.305 0.104
V has 7 or 8 Se at 2.50–2.65 Å; N–N contacts of 1.10 Å; Se–Se contacts of 2.28–2.34 Å.
Volume 32.29 Å³/atom. Energy +0.5 meV/atom.
By those neighbours, the V polyhedra share corners, edges and faces with one another and form chains; no two Xe share an anion. All the bonds between cations and anions together form isolated groups and chains.

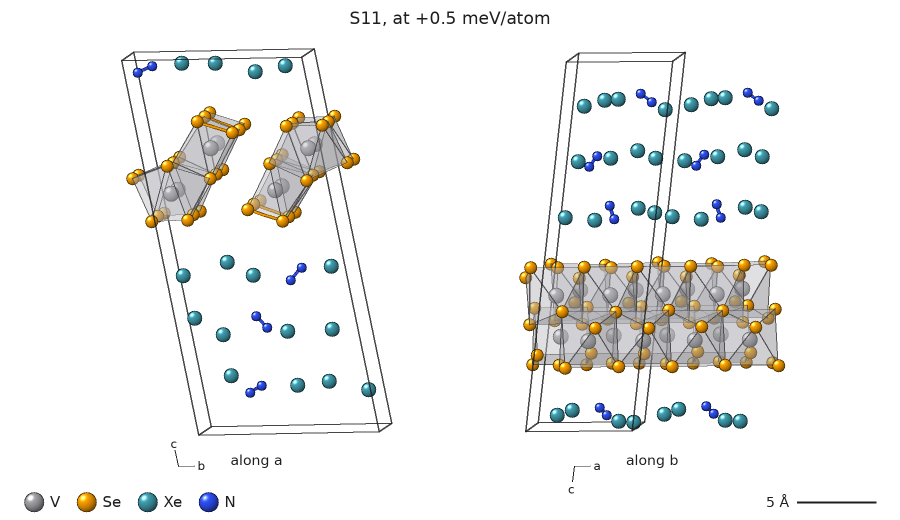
S11, at +0.5 meV/atom, seen along a (left) and along b (right), with its conventional cell outlined. Polyhedra are drawn round V.

S19, with 56 atoms in the cell that was calculated:
P1; a 6.849, b 11.521, c 23.708, α 92.2, β 92.6, γ 103.8
V 0.816 0.815 0.638
V 0.018 0.619 0.755
V 0.332 0.815 0.638
V 0.193 0.053 0.757
V 0.496 0.251 0.640
V 0.679 0.054 0.758
V 0.988 0.250 0.640
V 0.518 0.618 0.756
Se 0.223 0.479 0.798
Se 0.916 0.040 0.679
Se 0.600 0.905 0.569
Se 0.265 0.267 0.717
Se 0.298 0.678 0.833
Se 0.211 0.189 0.564
Se 0.728 0.483 0.801
Se 0.421 0.040 0.677
Se 0.099 0.907 0.573
Se 0.093 0.828 0.716
Se 0.802 0.685 0.832
Se 0.019 0.703 0.575
Se 0.911 0.964 0.824
Se 0.249 0.601 0.678
Se 0.285 0.388 0.598
Se 0.590 0.829 0.719
Se 0.994 0.167 0.819
Se 0.518 0.701 0.573
Se 0.410 0.962 0.826
Se 0.744 0.599 0.678
Se 0.784 0.388 0.595
Se 0.763 0.271 0.718
Se 0.491 0.167 0.823
Se 0.711 0.187 0.563
Xe 0.081 0.439 0.447
Xe 0.615 0.830 0.973
Xe 0.473 0.240 0.407
Xe 0.949 0.239 0.287
Xe 0.409 0.226 0.099
Xe 0.430 0.416 0.948
Xe 0.532 0.440 0.252
Xe 0.836 0.020 0.129
Xe 0.350 0.028 0.253
Xe 0.021 0.611 0.984
Xe 0.675 0.627 0.419
Xe 0.278 0.835 0.415
Xe 0.758 0.817 0.272
Xe 0.839 0.213 0.977
Xe 0.872 0.030 0.427
Xe 0.006 0.433 0.137
N 0.169 0.966 0.977
N 0.683 0.663 0.115
N 0.549 0.596 0.097
N 0.247 0.051 0.960
N 0.235 0.779 0.130
N 0.096 0.589 0.297
N 0.183 0.653 0.269
N 0.266 0.857 0.103
V has 7 or 8 Se at 2.49–2.65 Å; N–N contacts of 1.10 Å; Se–Se contacts of 2.28–2.34 Å.
Volume 32.37 Å³/atom. Energy +0.6 meV/atom.
By those neighbours, the V polyhedra share corners, edges and faces with one another and form chains; no two Xe share an anion. All the bonds between cations and anions together form isolated groups and chains.

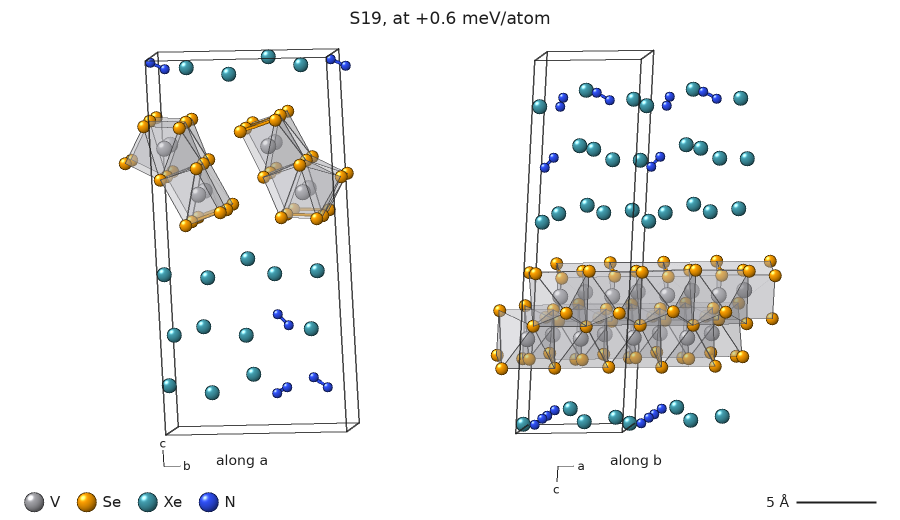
S19, at +0.6 meV/atom, seen along a (left) and along b (right), with its conventional cell outlined. Polyhedra are drawn round V.

S223, with 56 atoms in the cell that was calculated:
P1; a 6.803, b 11.196, c 25.494, α 77.8, β 85.0, γ 84.8
V 0.279 0.817 0.357
V 0.107 0.662 0.243
V 0.795 0.819 0.356
V 0.039 0.099 0.243
V 0.720 0.254 0.357
V 0.523 0.099 0.245
V 0.212 0.255 0.357
V 0.596 0.663 0.244
Se 0.856 0.753 0.171
Se 0.259 0.057 0.321
Se 0.507 0.883 0.421
Se 0.988 0.300 0.282
Se 0.810 0.032 0.181
Se 0.958 0.171 0.432
Se 0.357 0.754 0.170
Se 0.765 0.058 0.319
Se 0.005 0.885 0.422
Se 0.058 0.860 0.280
Se 0.314 0.034 0.178
Se 0.035 0.681 0.419
Se 0.282 0.236 0.183
Se 0.834 0.619 0.317
Se 0.928 0.385 0.396
Se 0.553 0.859 0.282
Se 0.390 0.539 0.201
Se 0.539 0.681 0.415
Se 0.779 0.234 0.185
Se 0.329 0.614 0.318
Se 0.430 0.372 0.401
Se 0.483 0.301 0.283
Se 0.887 0.540 0.203
Se 0.463 0.158 0.428
Xe 0.208 0.210 0.566
Xe 0.613 0.241 0.037
Xe 0.215 0.681 0.564
Xe 0.651 0.828 0.797
Xe 0.628 0.016 0.925
Xe 0.589 0.681 0.034
Xe 0.172 0.890 0.684
Xe 0.650 0.323 0.800
Xe 0.712 0.956 0.563
Xe 0.114 0.978 0.038
Xe 0.697 0.427 0.545
Xe 0.137 0.557 0.797
Xe 0.133 0.758 0.920
Xe 0.095 0.459 0.053
Xe 0.687 0.624 0.673
Xe 0.166 0.094 0.807
N 0.729 0.514 0.918
N 0.127 0.374 0.686
N 0.287 0.381 0.678
N 0.578 0.523 0.905
N 0.062 0.272 0.923
N 0.605 0.132 0.683
N 0.757 0.160 0.678
N 0.211 0.297 0.928
V has 7 or 8 Se at 2.49–2.65 Å; N–N contacts of 1.10 Å; Se–Se contacts of 2.28–2.37 Å.
Volume 33.67 Å³/atom. Energy +2.4 meV/atom.
By those neighbours, the V polyhedra share corners, edges and faces with one another and form chains; no two Xe share an anion. All the bonds between cations and anions together form isolated groups and chains.

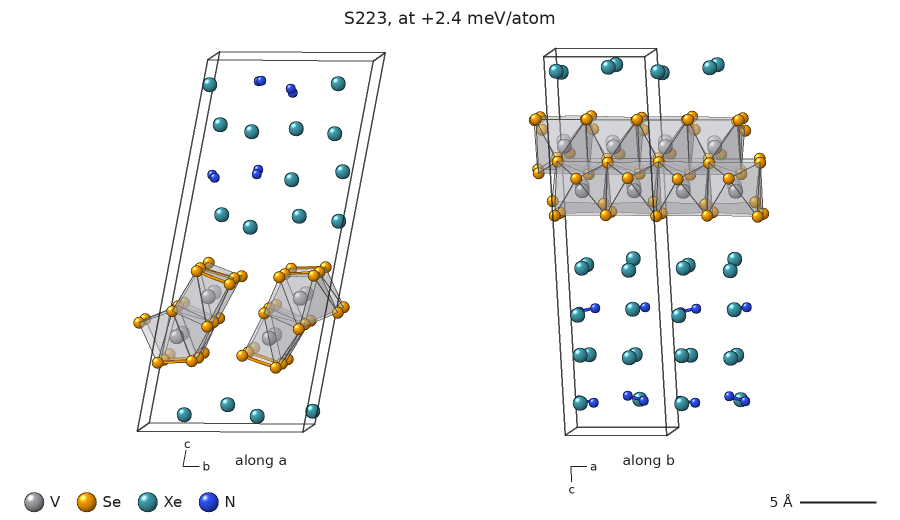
S223, at +2.4 meV/atom, seen along a (left) and along b (right), with its conventional cell outlined. Polyhedra are drawn round V.

S230, with 56 atoms in the cell that was calculated:
P1; a 6.804, b 11.189, c 25.163, α 82.5, β 85.0, γ 84.8
V 0.377 0.470 0.360
V 0.611 0.709 0.245
V 0.861 0.469 0.359
V 0.193 0.272 0.247
V 0.444 0.031 0.360
V 0.678 0.272 0.246
V 0.936 0.032 0.359
V 0.120 0.708 0.246
Se 0.852 0.862 0.205
Se 0.912 0.257 0.321
Se 0.115 0.356 0.423
Se 0.212 0.040 0.286
Se 0.899 0.673 0.173
Se 0.155 0.075 0.431
Se 0.350 0.863 0.203
Se 0.416 0.257 0.323
Se 0.616 0.353 0.425
Se 0.639 0.484 0.282
Se 0.399 0.671 0.173
Se 0.587 0.559 0.421
Se 0.940 0.386 0.184
Se 0.843 0.698 0.319
Se 0.203 0.881 0.404
Se 0.143 0.483 0.285
Se 0.969 0.180 0.188
Se 0.086 0.562 0.417
Se 0.438 0.386 0.180
Se 0.347 0.702 0.321
Se 0.707 0.874 0.399
Se 0.708 0.042 0.285
Se 0.467 0.179 0.186
Se 0.658 0.061 0.434
Xe 0.342 0.950 0.573
Xe 0.215 0.290 0.040
Xe 0.311 0.428 0.565
Xe 0.292 0.896 0.803
Xe 0.248 0.592 0.924
Xe 0.230 0.836 0.037
Xe 0.319 0.649 0.687
Xe 0.266 0.357 0.807
Xe 0.834 0.196 0.564
Xe 0.708 0.544 0.041
Xe 0.844 0.707 0.550
Xe 0.788 0.146 0.799
Xe 0.747 0.850 0.921
Xe 0.719 0.052 0.055
Xe 0.806 0.899 0.686
Xe 0.758 0.597 0.807
N 0.308 0.098 0.921
N 0.229 0.164 0.682
N 0.387 0.172 0.686
N 0.147 0.095 0.922
N 0.813 0.332 0.929
N 0.898 0.418 0.683
N 0.750 0.411 0.670
N 0.659 0.314 0.927
V has 7 or 8 Se at 2.49–2.65 Å; N–N contacts of 1.10 Å; Se–Se contacts of 2.28–2.37 Å.
Volume 33.68 Å³/atom. Energy +2.5 meV/atom.
By those neighbours, the V polyhedra share corners, edges and faces with one another and form chains; no two Xe share an anion. All the bonds between cations and anions together form isolated groups and chains.

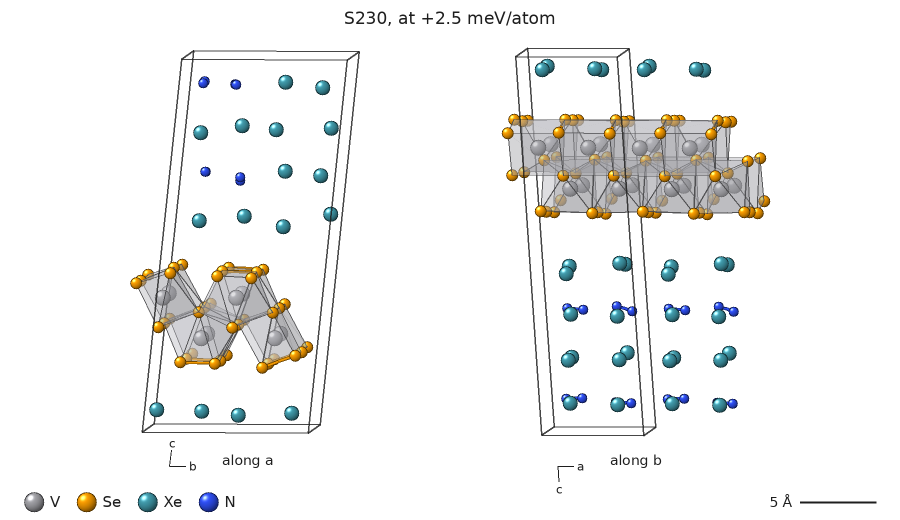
S230, at +2.5 meV/atom, seen along a (left) and along b (right), with its conventional cell outlined. Polyhedra are drawn round V.

S252, with 56 atoms in the cell that was calculated:
P1; a 6.803, b 11.209, c 25.567, α 77.9, β 84.9, γ 84.4
V 0.320 0.851 0.640
V 0.563 0.571 0.754
V 0.804 0.850 0.641
V 0.493 0.007 0.754
V 0.886 0.414 0.641
V 0.998 0.006 0.753
V 0.390 0.414 0.640
V 0.078 0.571 0.753
Se 0.240 0.915 0.826
Se 0.267 0.054 0.679
Se 0.059 0.986 0.582
Se 0.616 0.369 0.715
Se 0.207 0.129 0.796
Se 0.677 0.286 0.601
Se 0.741 0.919 0.826
Se 0.763 0.050 0.680
Se 0.562 0.987 0.578
Se 0.541 0.809 0.717
Se 0.708 0.132 0.794
Se 0.595 0.783 0.575
Se 0.823 0.436 0.812
Se 0.837 0.611 0.678
Se 0.645 0.499 0.567
Se 0.045 0.810 0.715
Se 0.790 0.639 0.816
Se 0.093 0.783 0.577
Se 0.321 0.433 0.814
Se 0.342 0.612 0.677
Se 0.142 0.506 0.569
Se 0.120 0.368 0.714
Se 0.287 0.636 0.819
Se 0.176 0.293 0.598
Xe 0.425 0.509 0.426
Xe 0.513 0.218 0.944
Xe 0.365 0.957 0.434
Xe 0.441 0.596 0.192
Xe 0.476 0.913 0.071
Xe 0.486 0.688 0.957
Xe 0.382 0.291 0.319
Xe 0.443 0.098 0.197
Xe 0.939 0.269 0.452
Xe 0.015 0.989 0.962
Xe 0.895 0.720 0.436
Xe 0.938 0.345 0.196
Xe 0.982 0.655 0.073
Xe 0.992 0.434 0.960
Xe 0.900 0.049 0.326
Xe 0.953 0.856 0.197
N 0.394 0.375 0.073
N 0.516 0.784 0.310
N 0.355 0.802 0.308
N 0.541 0.404 0.077
N 0.027 0.153 0.086
N 0.988 0.566 0.314
N 0.848 0.527 0.311
N 0.870 0.159 0.078
V has 7 or 8 Se at 2.49–2.65 Å; N–N contacts of 1.10 Å; Se–Se contacts of 2.28–2.37 Å.
Volume 33.80 Å³/atom. Energy +2.6 meV/atom.
By those neighbours, the V polyhedra share corners, edges and faces with one another and form chains; no two Xe share an anion. All the bonds between cations and anions together form isolated groups and chains.

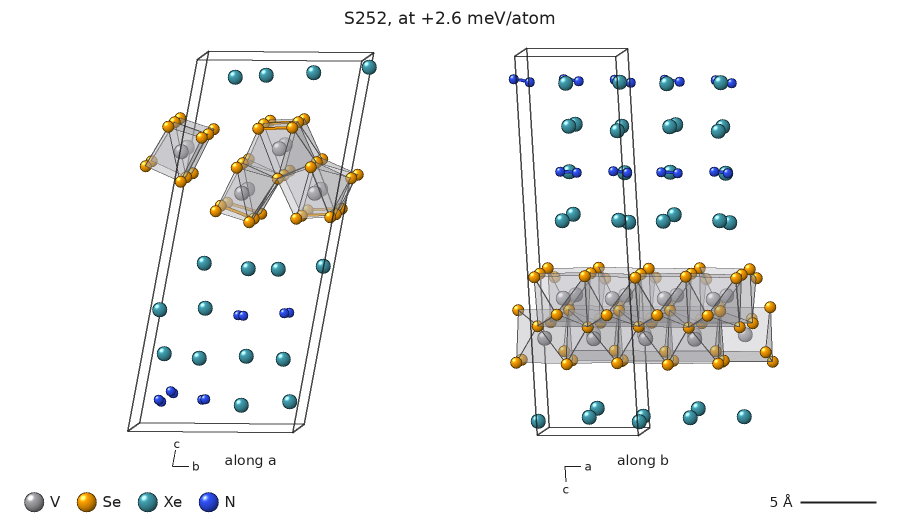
S252, at +2.6 meV/atom, seen along a (left) and along b (right), with its conventional cell outlined. Polyhedra are drawn round V.

S261, with 56 atoms in the cell that was calculated:
P1; a 8.608, b 8.609, c 25.894, α 88.5, β 81.5, γ 74.0
V 0.163 0.438 0.623
V 0.225 0.054 0.731
V 0.900 0.174 0.620
V 0.488 0.319 0.733
V 0.663 0.938 0.623
V 0.725 0.555 0.731
V 0.400 0.674 0.620
V 0.988 0.818 0.733
Se 0.938 0.578 0.790
Se 0.391 0.186 0.662
Se 0.949 0.414 0.563
Se 0.997 0.307 0.691
Se 0.219 0.297 0.790
Se 0.168 0.196 0.564
Se 0.689 0.330 0.795
Se 0.137 0.930 0.658
Se 0.199 0.662 0.559
Se 0.250 0.562 0.696
Se 0.969 0.050 0.795
Se 0.418 0.442 0.558
Se 0.438 0.079 0.790
Se 0.891 0.686 0.662
Se 0.450 0.914 0.564
Se 0.497 0.807 0.691
Se 0.720 0.797 0.790
Se 0.668 0.695 0.563
Se 0.189 0.831 0.795
Se 0.637 0.430 0.658
Se 0.699 0.161 0.558
Se 0.750 0.062 0.696
Se 0.469 0.551 0.795
Se 0.919 0.942 0.559
Xe 0.091 0.136 0.064
Xe 0.917 0.791 0.932
Xe 0.255 0.934 0.430
Xe 0.066 0.136 0.296
Xe 0.604 0.094 0.051
Xe 0.880 0.309 0.928
Xe 0.222 0.445 0.418
Xe 0.373 0.364 0.190
Xe 0.641 0.587 0.064
Xe 0.361 0.346 0.932
Xe 0.735 0.411 0.425
Xe 0.524 0.677 0.296
Xe 0.130 0.627 0.068
Xe 0.404 0.834 0.932
Xe 0.773 0.894 0.418
Xe 0.805 0.931 0.190
N 0.363 0.912 0.171
N 0.595 0.213 0.309
N 0.513 0.137 0.320
N 0.281 0.833 0.175
N 0.900 0.460 0.193
N 0.072 0.679 0.287
N 0.991 0.605 0.302
N 0.828 0.382 0.183
V has 8 Se at 2.49–2.79 Å; N–N contacts of 1.10 Å; Se–Se contacts of 2.27–2.28 Å.
Volume 32.58 Å³/atom. Energy +2.7 meV/atom.
By those neighbours, the V polyhedra share corners, edges and faces with one another and form sheets; no two Xe share an anion. All the bonds between cations and anions together form isolated groups and sheets.

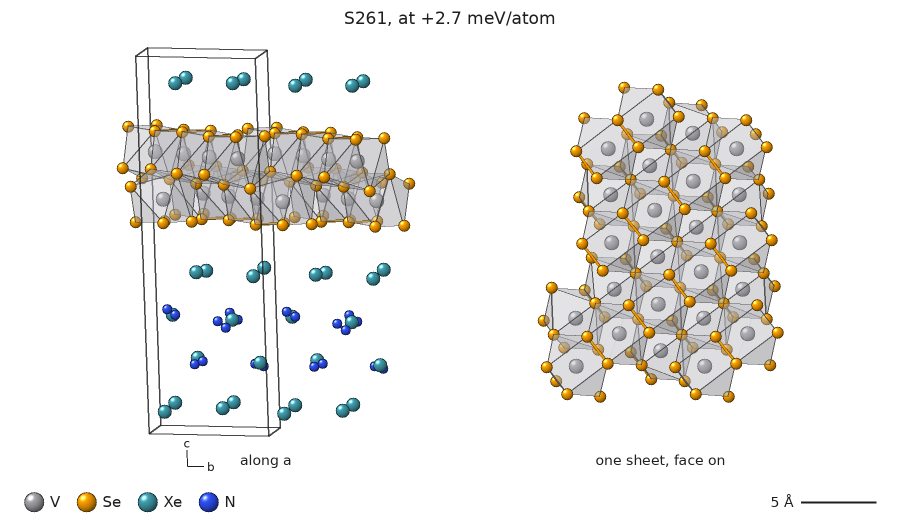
S261, at +2.7 meV/atom, seen along a (left) and as one sheet, face on (right), with its conventional cell outlined. Polyhedra are drawn round V.

S327, with 28 atoms in the cell that was calculated:
P1; a 5.177, b 6.871, c 26.235, α 92.3, β 95.6, γ 90.0
V 0.178 0.385 0.621
V 0.732 0.652 0.729
V 0.179 0.913 0.623
V 0.733 0.181 0.731
Se 0.543 0.428 0.792
Se 0.696 0.400 0.657
Se 0.369 0.643 0.565
Se 0.213 0.655 0.690
Se 0.983 0.428 0.792
Se 0.932 0.643 0.565
Se 0.542 0.923 0.787
Se 0.698 0.911 0.662
Se 0.368 0.138 0.560
Se 0.215 0.166 0.695
Se 0.980 0.923 0.787
Se 0.928 0.138 0.560
Xe 0.888 0.671 0.048
Xe 0.832 0.192 0.929
Xe 0.582 0.867 0.430
Xe 0.444 0.683 0.177
Xe 0.397 0.171 0.060
Xe 0.327 0.698 0.922
Xe 0.084 0.370 0.422
Xe 0.010 0.823 0.303
N 0.828 0.189 0.191
N 0.590 0.312 0.304
N 0.382 0.321 0.291
N 0.027 0.185 0.180
V has 8 Se at 2.49–2.78 Å; N–N contacts of 1.10 Å; Se–Se contacts of 2.27–2.28 Å.
Volume 33.15 Å³/atom. Energy +3.8 meV/atom.
By those neighbours, the V polyhedra share corners, edges and faces with one another and form sheets; no two Xe share an anion. All the bonds between cations and anions together form isolated groups and sheets.

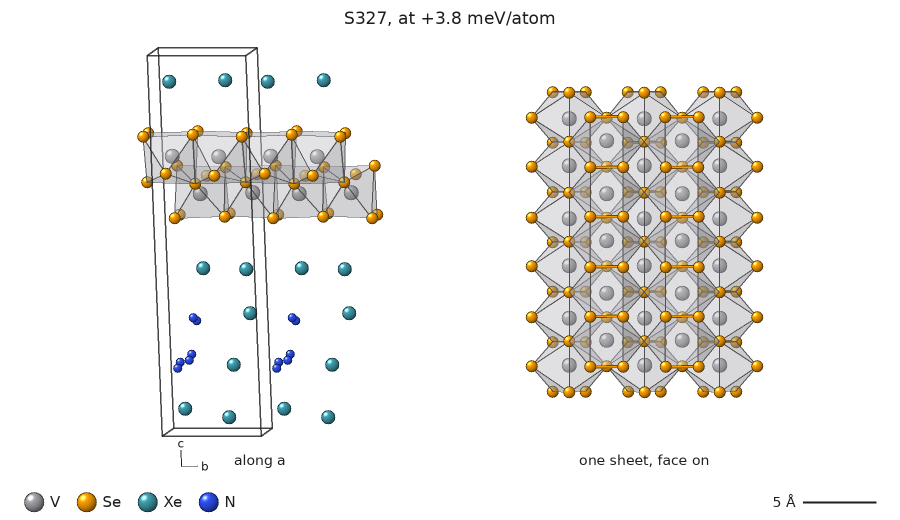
S327, at +3.8 meV/atom, seen along a (left) and as one sheet, face on (right), with its conventional cell outlined. Polyhedra are drawn round V.

S338, with 28 atoms in the cell that was calculated:
P1; a 5.179, b 6.870, c 26.028, α 88.9, β 89.9, γ 90.0
V 0.440 0.444 0.372
V 0.941 0.729 0.265
V 0.440 0.973 0.374
V 0.941 0.201 0.263
Se 0.160 0.471 0.207
Se 0.940 0.455 0.333
Se 0.221 0.702 0.430
Se 0.441 0.718 0.304
Se 0.723 0.472 0.207
Se 0.659 0.702 0.430
Se 0.162 0.967 0.202
Se 0.940 0.966 0.337
Se 0.659 0.206 0.435
Se 0.441 0.208 0.300
Se 0.722 0.967 0.202
Se 0.219 0.206 0.435
Xe 0.944 0.759 0.934
Xe 0.943 0.235 0.069
Xe 0.942 0.449 0.565
Xe 0.945 0.262 0.816
Xe 0.444 0.259 0.944
Xe 0.443 0.731 0.068
Xe 0.444 0.389 0.692
Xe 0.440 0.941 0.573
N 0.442 0.694 0.821
N 0.838 0.879 0.697
N 0.049 0.881 0.699
N 0.451 0.842 0.804
V has 8 Se at 2.49–2.78 Å; N–N contacts of 1.10 Å; Se–Se contacts of 2.27–2.28 Å.
Volume 33.07 Å³/atom. Energy +4.0 meV/atom.
By those neighbours, the V polyhedra share corners, edges and faces with one another and form sheets; no two Xe share an anion. All the bonds between cations and anions together form isolated groups and sheets.

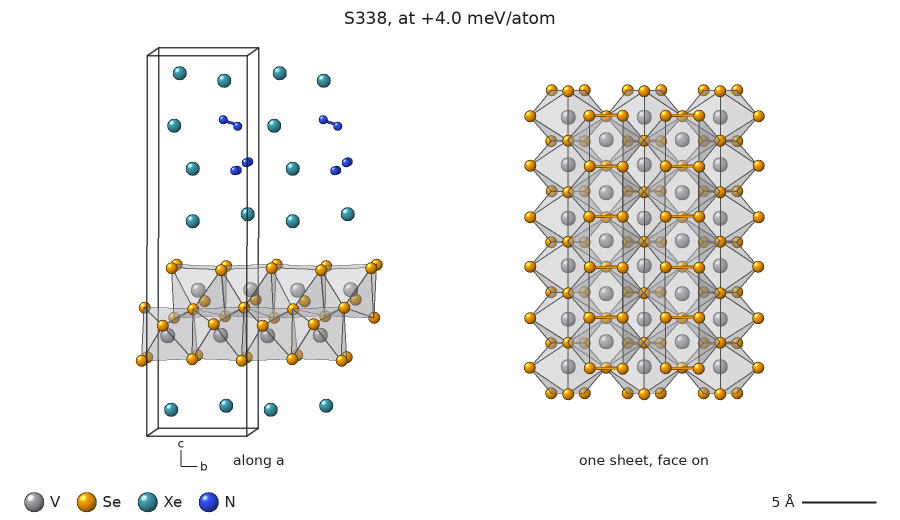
S338, at +4.0 meV/atom, seen along a (left) and as one sheet, face on (right), with its conventional cell outlined. Polyhedra are drawn round V.

S358, with 28 atoms in the cell that was calculated:
P1; a 5.173, b 6.874, c 26.259, α 92.7, β 92.8, γ 90.0
V 0.378 0.177 0.621
V 0.906 0.975 0.731
V 0.378 0.705 0.623
V 0.904 0.447 0.729
Se 0.132 0.226 0.794
Se 0.888 0.192 0.657
Se 0.143 0.928 0.560
Se 0.396 0.960 0.694
Se 0.691 0.222 0.789
Se 0.583 0.928 0.560
Se 0.142 0.717 0.785
Se 0.887 0.703 0.661
Se 0.145 0.433 0.565
Se 0.395 0.448 0.690
Se 0.705 0.721 0.788
Se 0.583 0.433 0.565
Xe 0.236 0.445 0.051
Xe 0.211 0.975 0.928
Xe 0.828 0.655 0.431
Xe 0.760 0.428 0.179
Xe 0.743 0.943 0.059
Xe 0.705 0.481 0.926
Xe 0.332 0.155 0.424
Xe 0.289 0.572 0.304
N 0.136 0.937 0.194
N 0.658 0.069 0.290
N 0.849 0.045 0.309
N 0.328 0.924 0.178
V has 8 Se at 2.49–2.78 Å; N–N contacts of 1.10 Å; Se–Se contacts of 2.27–2.28 Å.
Volume 33.27 Å³/atom. Energy +4.5 meV/atom.
By those neighbours, the V polyhedra share corners, edges and faces with one another and form sheets; no two Xe share an anion. All the bonds between cations and anions together form isolated groups and sheets.

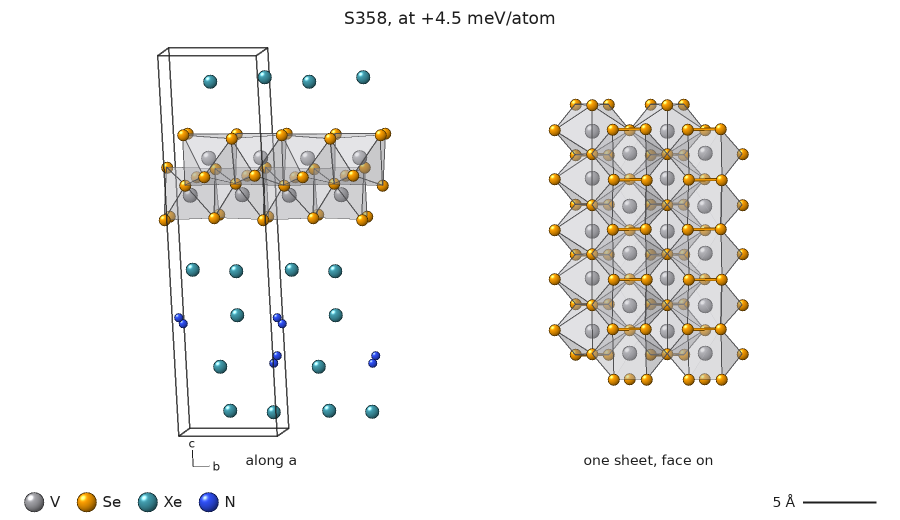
S358, at +4.5 meV/atom, seen along a (left) and as one sheet, face on (right), with its conventional cell outlined. Polyhedra are drawn round V.

The lowest state's formation energy from the elements is -0.299 eV per atom. It lies at +57.3 meV/atom against the lowest mixture of the competing phases that were tried. At 0 K in this potential, VXe2Se3N is unstable against decomposition into VN, V2Se9, Xe and N2. In this potential, at 100 K VXe2Se3N is unstable, and would split into V2Se9, VN, Xe and N2 gas; at 200, 300, 450, 600, 750 and 900 K it is unstable, and would split into V2Se9, VSe2, N2 gas and Xe gas.
